# The vibrations of GdTc4Pt12

GdTc4Pt12 is treated as an alloy, with no charges. These are the harmonic vibrations of its low states, in a learned interatomic potential.

## S1, at 0.0 meV/atom

Harmonic phonons, in a supercell of 102 atoms: the mean frequency is 4.16 THz and the highest 7.45 THz.
At the few wave vectors tested for instability, no mode lies below 0.3i THz.
The zero-point energy is 25.8 meV/atom. The vibrational free energy is -35.2 meV/atom at 300 K and -365.5 at 900 K, with entropies of 4.49 and 7.73 k per atom.

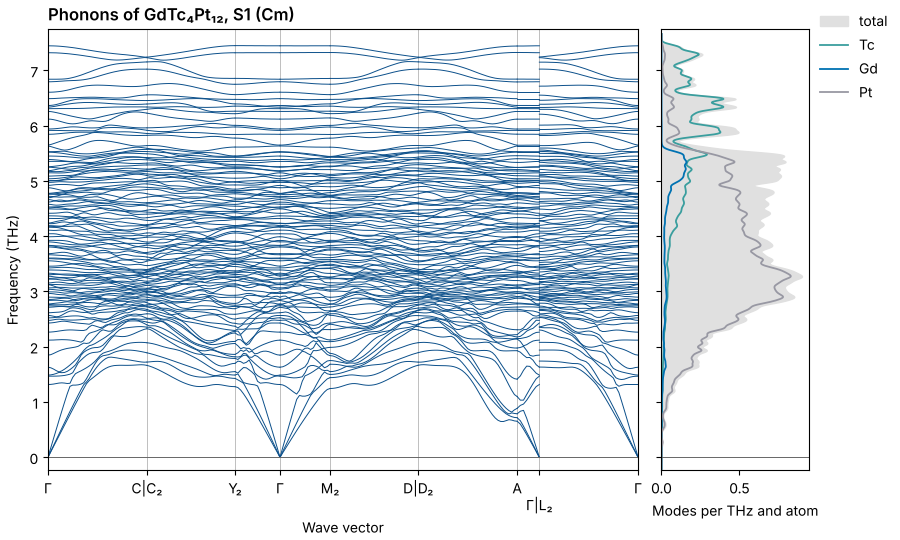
The phonon dispersion of S1, the lowest state, and its density of states by element, from finite displacements in a supercell of 544 atoms in the learned potential, with no splitting of longitudinal and transverse optical modes at Γ. No branch is imaginary. The top tenth of the frequency range, which ends near 7.5 THz, is 91% Tc by kinetic energy, and the lowest 15% of the modes are 89% Pt.

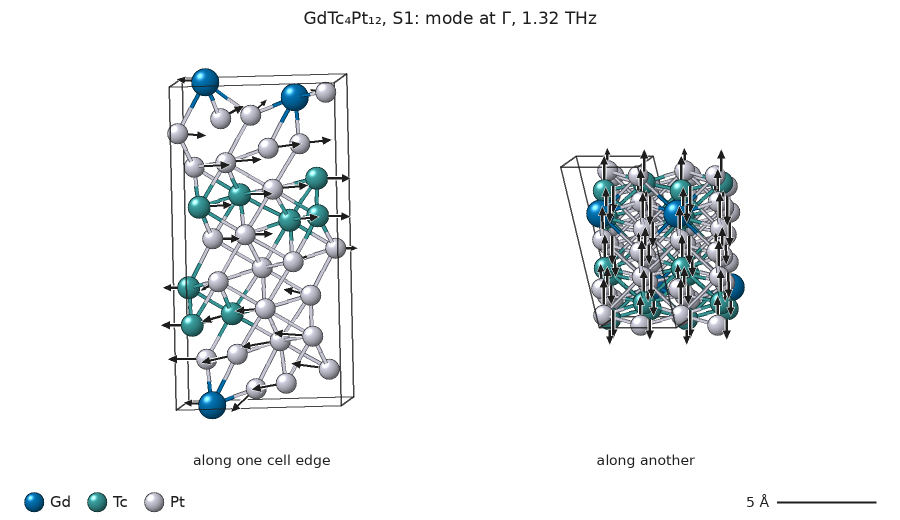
The lowest optical mode at Γ, in S1: 1.32 THz (44 cm⁻¹). By kinetic energy it is 85% Pt and 14% Tc. The arrows give the atoms' displacements, much enlarged and seen along two edges of the cell. Those under 15% of the largest are left out.

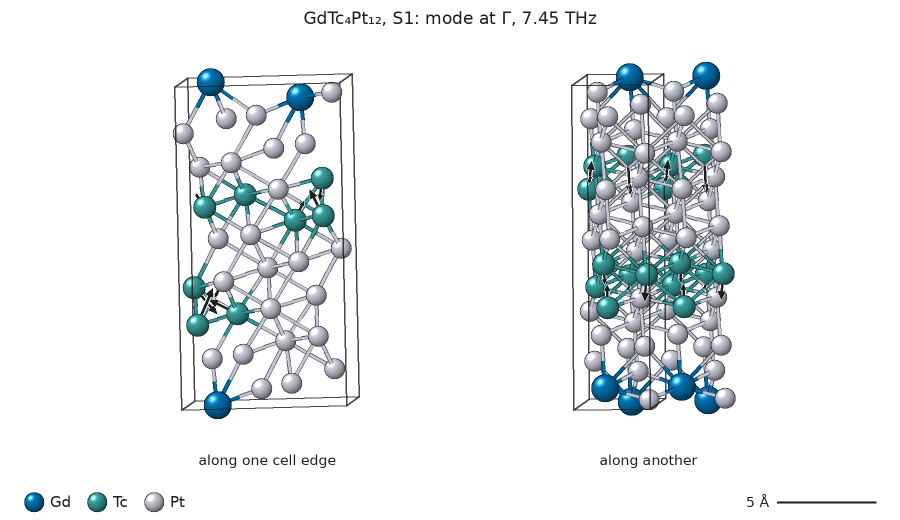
The highest mode at Γ, in S1: 7.45 THz (248 cm⁻¹). By kinetic energy it is 92% Tc. The arrows give the atoms' displacements, much enlarged and seen along two edges of the cell. Those under 15% of the largest are left out.

## S8, at +1.5 meV/atom

Harmonic phonons, in a supercell of 102 atoms: the mean frequency is 4.16 THz and the highest 7.40 THz.
At the few wave vectors tested for instability, no mode lies below 0.3i THz.
The zero-point energy is 25.8 meV/atom. The vibrational free energy is -34.7 meV/atom at 300 K and -364.0 at 900 K, with entropies of 4.47 and 7.71 k per atom.

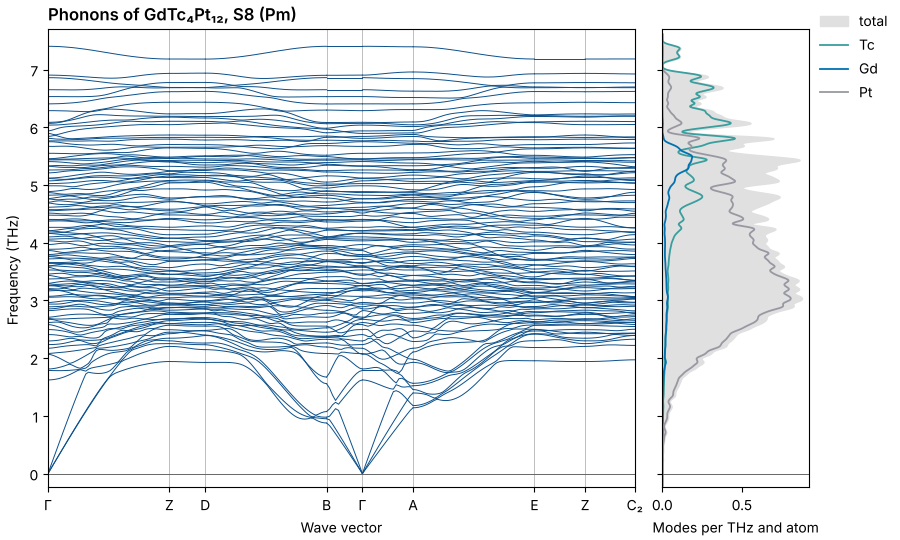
The phonon dispersion of S8, at +1.5 meV/atom, and its density of states by element, from finite displacements in a supercell of 544 atoms in the learned potential, with no splitting of longitudinal and transverse optical modes at Γ. No branch is imaginary. The top tenth of the frequency range, which ends near 7.4 THz, is 88% Tc by kinetic energy, and the lowest 15% of the modes are 89% Pt.

## S157, at +8.0 meV/atom

Harmonic phonons, in a supercell of 102 atoms: the mean frequency is 4.15 THz and the highest 7.28 THz.
At the few wave vectors tested for instability, no mode lies below 0.3i THz.
The zero-point energy is 25.8 meV/atom. The vibrational free energy is -35.0 meV/atom at 300 K and -364.9 at 900 K, with entropies of 4.48 and 7.72 k per atom.

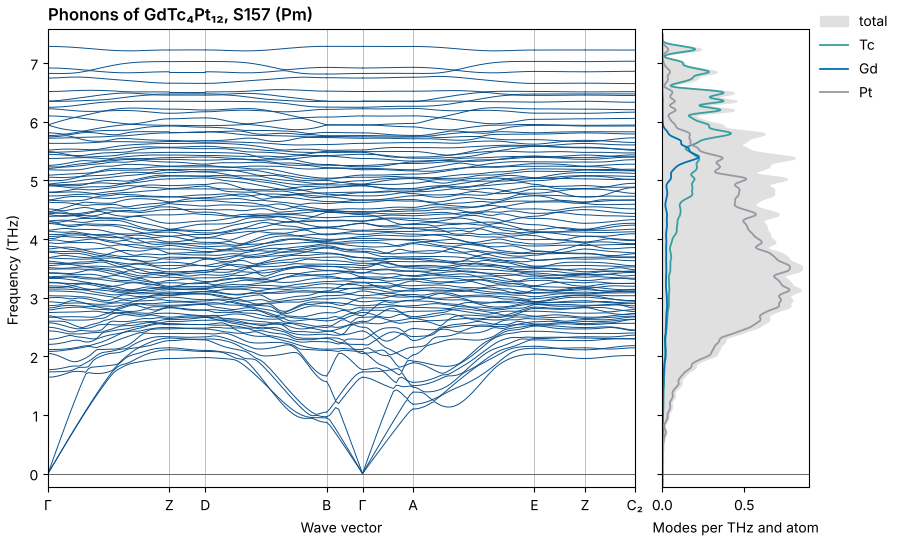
The phonon dispersion of S157, at +8.0 meV/atom, and its density of states by element, from finite displacements in a supercell of 544 atoms in the learned potential, with no splitting of longitudinal and transverse optical modes at Γ. No branch is imaginary. The top tenth of the frequency range, which ends near 7.3 THz, is 86% Tc by kinetic energy, and the lowest 15% of the modes are 89% Pt.
